# The search for the structures of BaReMo5 (part 2 of 2)

BaReMo5 is treated as an alloy, with no charges. A search relaxed 38385 starts, in cells of up to 63 atoms, and found 4138 distinct states, numbered from the lowest. These energies come from a learned interatomic potential, not from DFT, and are for static structures at zero pressure. They are in meV per atom above the lowest state. A structure is given by its space group, its conventional cell in Å and degrees, and one atom of each site, with its Wyckoff position and fractional coordinates. Wave vectors and meshes refer to the primitive cell that was calculated, which isn't always the one printed. An atom's neighbours are those within 1.2 times the distance of its nearest, with each distance scaled by the two atoms' covalent radii, and any within the sum of those radii.

## The low-lying structures

S33, with 42 atoms in the cell that was calculated:
Pmm2; a 4.434, b 4.436, c 45.822, α 90.0, β 90.0, γ 90.0
Ba 1c 0.500 0.000 0.006
Ba 1c 0.500 0.000 0.143
Ba 1c 0.500 0.000 0.272
Ba 1b 0.000 0.500 0.944
Ba 1b 0.000 0.500 0.074
Ba 1b 0.000 0.500 0.210
Re 1a 0.000 0.000 0.884
Re 1c 0.500 0.000 0.780
Re 1c 0.500 0.000 0.505
Re 1b 0.000 0.500 0.305
Re 1c 0.500 0.000 0.912
Re 1c 0.500 0.000 0.367
Mo 1a 0.000 0.000 0.815
Mo 1b 0.000 0.500 0.851
Mo 1b 0.000 0.500 0.712
Mo 1a 0.000 0.000 0.747
Mo 1b 0.000 0.500 0.782
Mo 1a 0.000 0.000 0.609
Mo 1b 0.000 0.500 0.643
Mo 1a 0.000 0.000 0.678
Mo 1b 0.000 0.500 0.506
Mo 1a 0.000 0.000 0.540
Mo 1b 0.000 0.500 0.574
Mo 1a 0.000 0.000 0.403
Mo 1b 0.000 0.500 0.437
Mo 1a 0.000 0.000 0.471
Mo 1d 0.500 0.500 0.334
Mo 1a 0.000 0.000 0.334
Mo 1b 0.000 0.500 0.370
Mo 1c 0.500 0.000 0.848
Mo 1d 0.500 0.500 0.815
Mo 1d 0.500 0.500 0.884
Mo 1c 0.500 0.000 0.712
Mo 1d 0.500 0.500 0.747
Mo 1d 0.500 0.500 0.609
Mo 1c 0.500 0.000 0.643
Mo 1d 0.500 0.500 0.678
Mo 1d 0.500 0.500 0.540
Mo 1c 0.500 0.000 0.574
Mo 1d 0.500 0.500 0.403
Mo 1c 0.500 0.000 0.436
Mo 1d 0.500 0.500 0.471
Ba has 12 or 16 neighbours at 3.47–4.44 Å (uncounted ones from 4.28); Re has 8 to 14 neighbours at 2.56–3.55 Å (uncounted ones from 3.14); Mo has 8 to 14 neighbours at 2.56–3.59 Å (uncounted ones from 3.14).
Volume 21.46 Å³/atom. Energy +2.3 meV/atom.

S34, with 42 atoms in the cell that was calculated:
Pm; a 4.434, b 4.436, c 45.828, α 90.0, β 90.0, γ 90.0
Ba 1b 0.505 0.500 0.007
Ba 1b 0.505 0.500 0.144
Ba 1b 0.502 0.500 0.274
Ba 1a 0.005 0.000 0.946
Ba 1a 0.006 0.000 0.075
Ba 1a 0.004 0.000 0.211
Re 1b 0.005 0.500 0.885
Re 1a 0.003 0.000 0.576
Re 1b 0.504 0.500 0.782
Re 1a 0.002 0.000 0.307
Re 1b 0.505 0.500 0.913
Re 1b 0.502 0.500 0.368
Mo 1b 0.004 0.500 0.816
Mo 1a 0.004 0.000 0.852
Mo 1a 0.004 0.000 0.714
Mo 1b 0.004 0.500 0.748
Mo 1a 0.004 0.000 0.783
Mo 1b 0.003 0.500 0.610
Mo 1a 0.003 0.000 0.645
Mo 1b 0.003 0.500 0.679
Mo 1a 0.002 0.000 0.507
Mo 1b 0.002 0.500 0.542
Mo 1b 0.002 0.500 0.404
Mo 1a 0.002 0.000 0.439
Mo 1b 0.002 0.500 0.473
Mo 1a 0.502 0.000 0.335
Mo 1b 0.002 0.500 0.335
Mo 1a 0.002 0.000 0.371
Mo 1a 0.504 0.000 0.816
Mo 1b 0.504 0.500 0.849
Mo 1a 0.504 0.000 0.885
Mo 1b 0.504 0.500 0.713
Mo 1a 0.504 0.000 0.748
Mo 1a 0.503 0.000 0.610
Mo 1b 0.503 0.500 0.645
Mo 1a 0.503 0.000 0.679
Mo 1b 0.502 0.500 0.507
Mo 1a 0.502 0.000 0.542
Mo 1b 0.503 0.500 0.576
Mo 1a 0.502 0.000 0.404
Mo 1b 0.502 0.500 0.438
Mo 1a 0.502 0.000 0.473
Ba has 12 or 16 neighbours at 3.47–4.44 Å (uncounted ones from 4.28); Re has 8 to 14 neighbours at 2.56–3.55 Å (uncounted ones from 3.14); Mo has 8 to 14 neighbours at 2.56–3.59 Å (uncounted ones from 3.14).
Volume 21.46 Å³/atom. Energy +2.3 meV/atom.

S35, with 42 atoms in the cell that was calculated:
Pm; a 4.432, b 4.431, c 45.918, α 90.0, β 90.0, γ 90.0
Ba 1a 0.995 0.000 0.993
Ba 1a 0.993 0.000 0.857
Ba 1a 0.994 0.000 0.727
Ba 1b 0.494 0.500 0.055
Ba 1b 0.494 0.500 0.925
Ba 1b 0.494 0.500 0.790
Re 1b 0.494 0.500 0.150
Re 1a 0.994 0.000 0.495
Re 1b 0.994 0.500 0.460
Re 1b 0.494 0.500 0.695
Re 1a 0.994 0.000 0.088
Re 1a 0.995 0.000 0.633
Mo 1a 0.494 0.000 0.186
Mo 1a 0.494 0.000 0.117
Mo 1b 0.494 0.500 0.289
Mo 1a 0.494 0.000 0.254
Mo 1b 0.494 0.500 0.219
Mo 1a 0.494 0.000 0.392
Mo 1b 0.494 0.500 0.357
Mo 1a 0.494 0.000 0.323
Mo 1b 0.494 0.500 0.494
Mo 1a 0.494 0.000 0.460
Mo 1b 0.494 0.500 0.426
Mo 1a 0.494 0.000 0.597
Mo 1b 0.494 0.500 0.563
Mo 1a 0.494 0.000 0.529
Mo 1b 0.994 0.500 0.666
Mo 1a 0.494 0.000 0.666
Mo 1b 0.495 0.500 0.630
Mo 1b 0.994 0.500 0.186
Mo 1a 0.994 0.000 0.153
Mo 1b 0.994 0.500 0.117
Mo 1a 0.994 0.000 0.289
Mo 1b 0.994 0.500 0.254
Mo 1a 0.994 0.000 0.220
Mo 1b 0.994 0.500 0.392
Mo 1a 0.994 0.000 0.358
Mo 1b 0.994 0.500 0.323
Mo 1a 0.994 0.000 0.426
Mo 1b 0.995 0.500 0.597
Mo 1a 0.994 0.000 0.564
Mo 1b 0.994 0.500 0.529
Ba has 12 or 16 neighbours at 3.48–4.44 Å (uncounted ones from 4.34); Re has 9 to 14 neighbours at 2.58–3.48 Å; Mo has 8 or 14 neighbours at 2.58–3.59 Å (uncounted ones from 3.13).
Volume 21.47 Å³/atom. Energy +2.5 meV/atom.

S36, with 42 atoms in the cell that was calculated:
P1; a 4.434, b 4.436, c 45.799, α 90.0, β 90.0, γ 90.0
Ba 0.010 0.992 0.008
Ba 0.009 0.992 0.144
Ba 0.007 0.990 0.273
Ba 0.510 0.493 0.945
Ba 0.509 0.492 0.075
Ba 0.507 0.491 0.212
Re 0.510 0.493 0.851
Re 0.007 0.490 0.333
Re 0.009 0.992 0.780
Re 0.009 0.992 0.643
Re 0.507 0.490 0.305
Re 0.010 0.993 0.912
Mo 0.010 0.492 0.815
Mo 0.010 0.493 0.884
Mo 0.509 0.492 0.712
Mo 0.009 0.492 0.746
Mo 0.509 0.492 0.781
Mo 0.009 0.491 0.609
Mo 0.509 0.492 0.644
Mo 0.009 0.492 0.678
Mo 0.508 0.491 0.506
Mo 0.508 0.491 0.575
Mo 0.008 0.491 0.540
Mo 0.008 0.490 0.402
Mo 0.508 0.491 0.437
Mo 0.008 0.491 0.471
Mo 0.507 0.990 0.333
Mo 0.507 0.490 0.369
Mo 0.510 0.992 0.815
Mo 0.010 0.993 0.848
Mo 0.510 0.993 0.884
Mo 0.009 0.992 0.712
Mo 0.509 0.992 0.746
Mo 0.509 0.991 0.609
Mo 0.509 0.992 0.678
Mo 0.008 0.991 0.506
Mo 0.508 0.991 0.540
Mo 0.008 0.991 0.575
Mo 0.508 0.990 0.402
Mo 0.008 0.991 0.436
Mo 0.508 0.991 0.471
Mo 0.007 0.990 0.366
Ba has 12 to 16 neighbours at 3.47–4.44 Å (uncounted ones from 4.28); Re has 8 to 14 neighbours at 2.56–3.55 Å (uncounted ones from 3.14); Mo has 8 to 14 neighbours at 2.56–3.59 Å (uncounted ones from 3.14).
Volume 21.45 Å³/atom. Energy +2.5 meV/atom.

S37, with 42 atoms in the cell that was calculated:
P1; a 4.431, b 4.432, c 45.946, α 90.0, β 90.0, γ 90.0
Ba 0.997 0.502 0.966
Ba 0.499 0.003 0.034
Ba 0.996 0.501 0.836
Ba 0.499 0.005 0.164
Ba 0.999 0.505 0.102
Ba 0.496 0.002 0.898
Re 0.499 0.004 0.258
Re 0.496 0.002 0.671
Re 0.499 0.504 0.295
Re 0.496 0.001 0.803
Re 0.999 0.504 0.197
Re 0.996 0.501 0.742
Mo 0.999 0.004 0.294
Mo 0.999 0.004 0.226
Mo 0.498 0.003 0.397
Mo 0.999 0.503 0.329
Mo 0.499 0.003 0.328
Mo 0.997 0.003 0.500
Mo 0.498 0.003 0.466
Mo 0.998 0.003 0.432
Mo 0.497 0.002 0.603
Mo 0.497 0.502 0.569
Mo 0.497 0.003 0.535
Mo 0.996 0.002 0.706
Mo 0.997 0.502 0.604
Mo 0.496 0.501 0.775
Mo 0.996 0.001 0.775
Mo 0.496 0.001 0.739
Mo 0.999 0.504 0.261
Mo 0.499 0.504 0.226
Mo 0.998 0.503 0.397
Mo 0.499 0.503 0.363
Mo 0.999 0.003 0.363
Mo 0.497 0.503 0.500
Mo 0.998 0.503 0.466
Mo 0.498 0.503 0.432
Mo 0.996 0.002 0.638
Mo 0.997 0.002 0.569
Mo 0.997 0.503 0.535
Mo 0.496 0.502 0.706
Mo 0.996 0.502 0.673
Mo 0.496 0.502 0.638
Ba has 12 or 16 neighbours at 3.48–4.45 Å (uncounted ones from 4.33); Re has 9 to 14 neighbours at 2.57–3.48 Å; Mo has 8 or 14 neighbours at 2.57–3.59 Å (uncounted ones from 3.13).
Volume 21.48 Å³/atom. Energy +2.5 meV/atom.

S38, with 42 atoms in the cell that was calculated:
Pm; a 4.432, b 4.431, c 45.868, α 90.0, β 90.0, γ 90.0
Ba 1a 0.990 0.000 0.992
Ba 1a 0.990 0.000 0.856
Ba 1a 0.993 0.000 0.727
Ba 1b 0.493 0.500 0.054
Ba 1b 0.489 0.500 0.925
Ba 1b 0.491 0.500 0.789
Re 1b 0.493 0.500 0.149
Re 1a 0.994 0.000 0.425
Re 1a 0.994 0.000 0.632
Re 1b 0.994 0.500 0.390
Re 1b 0.493 0.500 0.694
Re 1a 0.993 0.000 0.087
Mo 1a 0.493 0.000 0.184
Mo 1b 0.993 0.500 0.116
Mo 1a 0.994 0.000 0.288
Mo 1a 0.494 0.000 0.253
Mo 1a 0.994 0.000 0.219
Mo 1a 0.494 0.000 0.391
Mo 1a 0.994 0.000 0.356
Mo 1a 0.494 0.000 0.322
Mo 1a 0.994 0.000 0.494
Mo 1a 0.494 0.000 0.459
Mo 1a 0.494 0.000 0.596
Mo 1a 0.994 0.000 0.563
Mo 1a 0.494 0.000 0.528
Mo 1b 0.993 0.500 0.665
Mo 1a 0.493 0.000 0.665
Mo 1b 0.494 0.500 0.218
Mo 1a 0.993 0.000 0.151
Mo 1a 0.493 0.000 0.116
Mo 1b 0.494 0.500 0.287
Mo 1b 0.994 0.500 0.253
Mo 1b 0.993 0.500 0.184
Mo 1b 0.494 0.500 0.356
Mo 1b 0.994 0.500 0.322
Mo 1b 0.494 0.500 0.493
Mo 1b 0.994 0.500 0.459
Mo 1b 0.494 0.500 0.425
Mo 1b 0.994 0.500 0.596
Mo 1b 0.494 0.500 0.562
Mo 1b 0.994 0.500 0.528
Mo 1b 0.494 0.500 0.630
Ba has 12 or 16 neighbours at 3.48–4.43 Å (uncounted ones from 4.34); Re has 9 to 14 neighbours at 2.58–3.48 Å; Mo has 8 or 14 neighbours at 2.58–3.59 Å (uncounted ones from 3.13).
Volume 21.45 Å³/atom. Energy +2.5 meV/atom.

S39, with 42 atoms in the cell that was calculated:
Pm; a 4.433, b 4.434, c 45.820, α 90.0, β 90.0, γ 90.0
Ba 1a 0.475 0.000 0.399
Ba 1a 0.473 0.000 0.535
Ba 1a 0.470 0.000 0.664
Ba 1b 0.975 0.500 0.337
Ba 1b 0.975 0.500 0.466
Ba 1b 0.972 0.500 0.602
Re 1b 0.974 0.500 0.242
Re 1b 0.470 0.500 0.725
Re 1a 0.973 0.000 0.138
Re 1b 0.970 0.500 0.697
Re 1a 0.475 0.000 0.304
Re 1a 0.470 0.000 0.757
Mo 1a 0.974 0.000 0.206
Mo 1a 0.975 0.000 0.275
Mo 1b 0.973 0.500 0.104
Mo 1a 0.474 0.000 0.172
Mo 1b 0.974 0.500 0.173
Mo 1a 0.972 0.000 0.000
Mo 1b 0.972 0.500 0.035
Mo 1a 0.973 0.000 0.069
Mo 1b 0.971 0.500 0.897
Mo 1b 0.471 0.500 0.931
Mo 1b 0.972 0.500 0.966
Mo 1a 0.970 0.000 0.794
Mo 1b 0.970 0.500 0.828
Mo 1a 0.471 0.000 0.897
Mo 1a 0.970 0.000 0.725
Mo 1b 0.970 0.500 0.761
Mo 1b 0.474 0.500 0.206
Mo 1a 0.474 0.000 0.239
Mo 1b 0.475 0.500 0.275
Mo 1a 0.473 0.000 0.103
Mo 1b 0.473 0.500 0.138
Mo 1b 0.472 0.500 0.000
Mo 1a 0.472 0.000 0.035
Mo 1b 0.473 0.500 0.069
Mo 1a 0.971 0.000 0.862
Mo 1a 0.971 0.000 0.931
Mo 1a 0.472 0.000 0.966
Mo 1b 0.470 0.500 0.794
Mo 1a 0.470 0.000 0.827
Mo 1b 0.471 0.500 0.862
Ba has 12 or 16 neighbours at 3.48–4.44 Å (uncounted ones from 4.29); Re has 8 to 14 neighbours at 2.55–3.56 Å (uncounted ones from 3.13); Mo has 8 or 14 neighbours at 2.55–3.59 Å (uncounted ones from 3.13).
Volume 21.45 Å³/atom. Energy +2.5 meV/atom.

S40, with 42 atoms in the cell that was calculated:
Pm; a 4.434, b 4.436, c 45.778, α 90.0, β 90.0, γ 90.0
Ba 1a 0.990 0.000 0.007
Ba 1a 0.988 0.000 0.143
Ba 1a 0.988 0.000 0.272
Ba 1b 0.489 0.500 0.945
Ba 1b 0.489 0.500 0.075
Ba 1b 0.488 0.500 0.211
Re 1b 0.489 0.500 0.850
Re 1b 0.489 0.500 0.712
Re 1b 0.988 0.500 0.333
Re 1a 0.989 0.000 0.643
Re 1b 0.488 0.500 0.305
Re 1a 0.989 0.000 0.912
Mo 1b 0.989 0.500 0.814
Mo 1b 0.989 0.500 0.883
Mo 1b 0.989 0.500 0.746
Mo 1b 0.489 0.500 0.781
Mo 1b 0.989 0.500 0.609
Mo 1b 0.489 0.500 0.643
Mo 1b 0.989 0.500 0.677
Mo 1b 0.489 0.500 0.505
Mo 1b 0.489 0.500 0.574
Mo 1b 0.989 0.500 0.540
Mo 1b 0.989 0.500 0.402
Mo 1b 0.489 0.500 0.437
Mo 1b 0.989 0.500 0.471
Mo 1a 0.488 0.000 0.332
Mo 1b 0.489 0.500 0.369
Mo 1a 0.489 0.000 0.814
Mo 1a 0.989 0.000 0.848
Mo 1a 0.489 0.000 0.883
Mo 1a 0.989 0.000 0.711
Mo 1a 0.489 0.000 0.746
Mo 1a 0.989 0.000 0.780
Mo 1a 0.489 0.000 0.609
Mo 1a 0.489 0.000 0.677
Mo 1a 0.989 0.000 0.505
Mo 1a 0.489 0.000 0.540
Mo 1a 0.989 0.000 0.574
Mo 1a 0.489 0.000 0.402
Mo 1a 0.989 0.000 0.436
Mo 1a 0.489 0.000 0.471
Mo 1a 0.989 0.000 0.366
Ba has 12 to 16 neighbours at 3.47–4.44 Å (uncounted ones from 4.28); Re has 8 to 14 neighbours at 2.56–3.55 Å (uncounted ones from 3.14); Mo has 8 to 14 neighbours at 2.56–3.59 Å (uncounted ones from 3.14).
Volume 21.44 Å³/atom. Energy +2.6 meV/atom.

S41, with 42 atoms in the cell that was calculated:
P1; a 4.433, b 4.434, c 45.866, α 90.0, β 90.0, γ 90.0
Ba 0.497 0.009 0.009
Ba 0.495 0.008 0.145
Ba 0.495 0.006 0.274
Ba 0.999 0.508 0.947
Ba 0.996 0.509 0.077
Ba 0.995 0.507 0.213
Re 0.999 0.507 0.852
Re 0.496 0.505 0.335
Re 0.498 0.007 0.782
Re 0.996 0.505 0.308
Re 0.499 0.008 0.914
Re 0.496 0.005 0.368
Mo 0.499 0.507 0.817
Mo 0.499 0.508 0.885
Mo 0.998 0.507 0.714
Mo 0.498 0.507 0.748
Mo 0.998 0.507 0.783
Mo 0.498 0.506 0.611
Mo 0.998 0.506 0.645
Mo 0.498 0.506 0.680
Mo 0.997 0.506 0.507
Mo 0.497 0.506 0.542
Mo 0.997 0.506 0.576
Mo 0.496 0.506 0.404
Mo 0.996 0.506 0.439
Mo 0.497 0.506 0.473
Mo 0.996 0.005 0.335
Mo 0.996 0.505 0.371
Mo 0.999 0.007 0.817
Mo 0.499 0.007 0.850
Mo 0.999 0.008 0.885
Mo 0.498 0.007 0.714
Mo 0.998 0.007 0.748
Mo 0.998 0.006 0.611
Mo 0.498 0.006 0.645
Mo 0.998 0.006 0.680
Mo 0.497 0.006 0.507
Mo 0.997 0.006 0.542
Mo 0.497 0.006 0.576
Mo 0.996 0.006 0.404
Mo 0.496 0.006 0.438
Mo 0.997 0.006 0.473
Ba has 12 or 16 neighbours at 3.48–4.44 Å (uncounted ones from 4.29); Re has 8 to 14 neighbours at 2.55–3.57 Å (uncounted ones from 3.13); Mo has 8 or 14 neighbours at 2.55–3.59 Å (uncounted ones from 3.13).
Volume 21.46 Å³/atom. Energy +2.7 meV/atom.

S42, with 42 atoms in the cell that was calculated:
Pmm2; a 4.433, b 4.434, c 45.873, α 90.0, β 90.0, γ 90.0
Ba 1a 0.000 0.000 0.007
Ba 1a 0.000 0.000 0.143
Ba 1a 0.000 0.000 0.273
Ba 1d 0.500 0.500 0.945
Ba 1d 0.500 0.500 0.075
Ba 1d 0.500 0.500 0.211
Re 1d 0.500 0.500 0.852
Re 1c 0.500 0.000 0.885
Re 1a 0.000 0.000 0.781
Re 1d 0.500 0.500 0.306
Re 1a 0.000 0.000 0.912
Re 1a 0.000 0.000 0.368
Mo 1c 0.500 0.000 0.816
Mo 1d 0.500 0.500 0.713
Mo 1c 0.500 0.000 0.748
Mo 1d 0.500 0.500 0.782
Mo 1c 0.500 0.000 0.610
Mo 1d 0.500 0.500 0.644
Mo 1c 0.500 0.000 0.679
Mo 1d 0.500 0.500 0.507
Mo 1c 0.500 0.000 0.541
Mo 1d 0.500 0.500 0.576
Mo 1c 0.500 0.000 0.403
Mo 1d 0.500 0.500 0.438
Mo 1c 0.500 0.000 0.472
Mo 1b 0.000 0.500 0.335
Mo 1c 0.500 0.000 0.335
Mo 1d 0.500 0.500 0.370
Mo 1b 0.000 0.500 0.816
Mo 1a 0.000 0.000 0.849
Mo 1b 0.000 0.500 0.884
Mo 1a 0.000 0.000 0.713
Mo 1b 0.000 0.500 0.748
Mo 1b 0.000 0.500 0.610
Mo 1a 0.000 0.000 0.644
Mo 1b 0.000 0.500 0.679
Mo 1a 0.000 0.000 0.506
Mo 1b 0.000 0.500 0.541
Mo 1a 0.000 0.000 0.575
Mo 1b 0.000 0.500 0.403
Mo 1a 0.000 0.000 0.437
Mo 1b 0.000 0.500 0.472
Ba has 12 or 16 neighbours at 3.48–4.44 Å (uncounted ones from 4.29); Re has 8 to 14 neighbours at 2.55–3.57 Å (uncounted ones from 3.14); Mo has 8 or 14 neighbours at 2.55–3.59 Å (uncounted ones from 3.14).
Volume 21.47 Å³/atom. Energy +2.7 meV/atom.

S43, with 42 atoms in the cell that was calculated:
Pmm2; a 4.431, b 4.432, c 45.933, α 90.0, β 90.0, γ 90.0
Ba 1c 0.500 0.000 0.992
Ba 1c 0.500 0.000 0.856
Ba 1c 0.500 0.000 0.726
Ba 1b 0.000 0.500 0.054
Ba 1b 0.000 0.500 0.924
Ba 1b 0.000 0.500 0.788
Re 1b 0.000 0.500 0.149
Re 1d 0.500 0.500 0.596
Re 1a 0.000 0.000 0.528
Re 1b 0.000 0.500 0.693
Re 1c 0.500 0.000 0.087
Re 1c 0.500 0.000 0.632
Mo 1d 0.500 0.500 0.184
Mo 1d 0.500 0.500 0.116
Mo 1b 0.000 0.500 0.287
Mo 1d 0.500 0.500 0.253
Mo 1b 0.000 0.500 0.218
Mo 1d 0.500 0.500 0.390
Mo 1b 0.000 0.500 0.356
Mo 1d 0.500 0.500 0.322
Mo 1b 0.000 0.500 0.493
Mo 1d 0.500 0.500 0.459
Mo 1b 0.000 0.500 0.425
Mo 1b 0.000 0.500 0.561
Mo 1d 0.500 0.500 0.528
Mo 1a 0.000 0.000 0.664
Mo 1d 0.500 0.500 0.665
Mo 1b 0.000 0.500 0.629
Mo 1a 0.000 0.000 0.184
Mo 1c 0.500 0.000 0.151
Mo 1a 0.000 0.000 0.116
Mo 1c 0.500 0.000 0.287
Mo 1a 0.000 0.000 0.253
Mo 1c 0.500 0.000 0.219
Mo 1a 0.000 0.000 0.390
Mo 1c 0.500 0.000 0.356
Mo 1a 0.000 0.000 0.322
Mo 1c 0.500 0.000 0.494
Mo 1a 0.000 0.000 0.459
Mo 1c 0.500 0.000 0.425
Mo 1a 0.000 0.000 0.596
Mo 1c 0.500 0.000 0.563
Ba has 12 or 16 neighbours at 3.48–4.44 Å (uncounted ones from 4.33); Re has 9 to 14 neighbours at 2.57–3.48 Å; Mo has 8 or 14 neighbours at 2.57–3.59 Å (uncounted ones from 3.13).
Volume 21.48 Å³/atom. Energy +2.8 meV/atom.

S44, with 42 atoms in the cell that was calculated:
Pm; a 4.434, b 4.433, c 45.806, α 90.0, β 90.0, γ 90.0
Ba 1b 0.499 0.500 0.007
Ba 1b 0.499 0.500 0.143
Ba 1b 0.498 0.500 0.273
Ba 1a 0.000 0.000 0.946
Ba 1a 0.999 0.000 0.075
Ba 1a 0.998 0.000 0.211
Re 1a 0.499 0.000 0.815
Re 1b 0.499 0.500 0.644
Re 1b 0.498 0.500 0.506
Re 1a 0.998 0.000 0.306
Re 1b 0.499 0.500 0.913
Re 1b 0.498 0.500 0.368
Mo 1a 0.999 0.000 0.851
Mo 1a 0.499 0.000 0.885
Mo 1a 0.999 0.000 0.713
Mo 1a 0.499 0.000 0.747
Mo 1a 0.999 0.000 0.782
Mo 1a 0.498 0.000 0.609
Mo 1a 0.999 0.000 0.644
Mo 1a 0.499 0.000 0.678
Mo 1a 0.998 0.000 0.507
Mo 1a 0.498 0.000 0.541
Mo 1a 0.998 0.000 0.575
Mo 1a 0.497 0.000 0.403
Mo 1a 0.998 0.000 0.438
Mo 1a 0.498 0.000 0.472
Mo 1b 0.998 0.500 0.334
Mo 1a 0.498 0.000 0.334
Mo 1a 0.997 0.000 0.370
Mo 1b 0.999 0.500 0.816
Mo 1b 0.499 0.500 0.849
Mo 1b 0.999 0.500 0.885
Mo 1b 0.499 0.500 0.712
Mo 1b 0.999 0.500 0.747
Mo 1b 0.499 0.500 0.781
Mo 1b 0.998 0.500 0.609
Mo 1b 0.999 0.500 0.678
Mo 1b 0.998 0.500 0.541
Mo 1b 0.498 0.500 0.575
Mo 1b 0.997 0.500 0.403
Mo 1b 0.498 0.500 0.437
Mo 1b 0.998 0.500 0.472
Ba has 12 to 16 neighbours at 3.47–4.43 Å (uncounted ones from 4.33); Re has 9 to 14 neighbours at 2.57–3.48 Å; Mo has 8 to 14 neighbours at 2.57–3.59 Å (uncounted ones from 3.13).
Volume 21.44 Å³/atom. Energy +2.8 meV/atom.

S45, with 42 atoms in the cell that was calculated:
Pmm2; a 4.434, b 4.436, c 45.773, α 90.0, β 90.0, γ 90.0
Ba 1c 0.500 0.000 0.399
Ba 1c 0.500 0.000 0.535
Ba 1c 0.500 0.000 0.664
Ba 1b 0.000 0.500 0.337
Ba 1b 0.000 0.500 0.466
Ba 1b 0.000 0.500 0.602
Re 1b 0.000 0.500 0.242
Re 1d 0.500 0.500 0.137
Re 1c 0.500 0.000 0.827
Re 1b 0.000 0.500 0.696
Re 1c 0.500 0.000 0.304
Re 1d 0.500 0.500 0.724
Mo 1d 0.500 0.500 0.206
Mo 1d 0.500 0.500 0.275
Mo 1b 0.000 0.500 0.103
Mo 1c 0.500 0.000 0.171
Mo 1b 0.000 0.500 0.172
Mo 1d 0.500 0.500 0.000
Mo 1b 0.000 0.500 0.034
Mo 1d 0.500 0.500 0.069
Mo 1b 0.000 0.500 0.896
Mo 1a 0.000 0.000 0.931
Mo 1b 0.000 0.500 0.965
Mo 1d 0.500 0.500 0.793
Mo 1b 0.000 0.500 0.828
Mo 1c 0.500 0.000 0.896
Mo 1a 0.000 0.000 0.724
Mo 1c 0.500 0.000 0.757
Mo 1a 0.000 0.000 0.793
Mo 1a 0.000 0.000 0.206
Mo 1c 0.500 0.000 0.239
Mo 1a 0.000 0.000 0.275
Mo 1c 0.500 0.000 0.103
Mo 1a 0.000 0.000 0.137
Mo 1a 0.000 0.000 0.000
Mo 1c 0.500 0.000 0.034
Mo 1a 0.000 0.000 0.069
Mo 1d 0.500 0.500 0.931
Mo 1c 0.500 0.000 0.965
Mo 1b 0.000 0.500 0.760
Mo 1d 0.500 0.500 0.862
Mo 1a 0.000 0.000 0.862
Ba has 12 to 16 neighbours at 3.47–4.44 Å (uncounted ones from 4.27); Re has 8 to 14 neighbours at 2.56–3.55 Å (uncounted ones from 3.14); Mo has 8 to 14 neighbours at 2.56–3.59 Å (uncounted ones from 3.14).
Volume 21.44 Å³/atom. Energy +2.9 meV/atom.

S46, with 42 atoms in the cell that was calculated:
P4mm; a 4.428, b 4.428, c 46.179, α 90.0, β 90.0, γ 90.0
Ba 1a 0.000 0.000 0.994
Ba 1a 0.000 0.000 0.859
Ba 1a 0.000 0.000 0.725
Ba 1b 0.500 0.500 0.056
Ba 1b 0.500 0.500 0.927
Ba 1b 0.500 0.500 0.791
Re 1b 0.500 0.500 0.150
Re 1b 0.500 0.500 0.288
Re 1a 0.000 0.000 0.356
Re 1a 0.000 0.000 0.493
Re 1a 0.000 0.000 0.089
Re 1a 0.000 0.000 0.630
Mo 2c 0.000 0.500 0.186
Mo 2c 0.000 0.500 0.117
Mo 2c 0.000 0.500 0.254
Mo 1b 0.500 0.500 0.219
Mo 2c 0.000 0.500 0.390
Mo 1b 0.500 0.500 0.356
Mo 2c 0.000 0.500 0.322
Mo 1b 0.500 0.500 0.492
Mo 2c 0.000 0.500 0.458
Mo 1b 0.500 0.500 0.424
Mo 2c 0.000 0.500 0.594
Mo 1b 0.500 0.500 0.560
Mo 2c 0.000 0.500 0.526
Mo 2c 0.500 0.000 0.663
Mo 1b 0.500 0.500 0.628
Mo 1a 0.000 0.000 0.153
Mo 1a 0.000 0.000 0.288
Mo 1a 0.000 0.000 0.220
Mo 1a 0.000 0.000 0.424
Mo 1a 0.000 0.000 0.561
Mo 1b 0.500 0.500 0.693
Ba has 12 or 16 neighbours at 3.47–4.44 Å (uncounted ones from 4.35); Re has 9 to 14 neighbours at 2.58–3.48 Å; Mo has 8 to 14 neighbours at 2.58–3.64 Å (uncounted ones from 3.13).
Volume 21.56 Å³/atom. Energy +2.9 meV/atom.

S47, with 42 atoms in the cell that was calculated:
Cm; a 6.270, b 6.270, c 45.848, α 90.0, β 90.0, γ 90.0
Ba 2a 0.500 0.000 0.992
Ba 2a 0.501 0.000 0.856
Ba 2a 0.502 0.000 0.726
Ba 2a 0.000 0.000 0.054
Ba 2a 0.001 0.000 0.924
Ba 2a 0.002 0.000 0.788
Re 2a 0.501 0.000 0.631
Re 2a 0.000 0.000 0.217
Re 2a 0.000 0.000 0.355
Re 2a 0.001 0.000 0.492
Re 2a 0.002 0.000 0.693
Re 2a 0.499 0.000 0.086
Mo 4b 0.750 0.750 0.184
Mo 2a 0.999 0.000 0.148
Mo 4b 0.749 0.250 0.115
Mo 2a 0.500 0.000 0.287
Mo 4b 0.750 0.750 0.252
Mo 2a 0.500 0.000 0.218
Mo 4b 0.250 0.250 0.390
Mo 2a 0.500 0.000 0.355
Mo 4b 0.250 0.250 0.321
Mo 2a 0.501 0.000 0.493
Mo 4b 0.251 0.250 0.458
Mo 2a 0.500 0.000 0.424
Mo 4b 0.251 0.250 0.595
Mo 2a 0.501 0.000 0.562
Mo 4b 0.251 0.250 0.527
Mo 4b 0.251 0.750 0.664
Mo 2a 0.499 0.000 0.150
Mo 2a 0.000 0.000 0.286
Mo 2a 0.000 0.000 0.424
Mo 2a 0.001 0.000 0.561
Mo 2a 0.001 0.000 0.628
Ba has 12 to 16 neighbours at 3.47–4.44 Å (uncounted ones from 4.33); Re has 9 to 14 neighbours at 2.58–3.48 Å; Mo has 8 to 14 neighbours at 2.58–3.59 Å (uncounted ones from 3.13).
Volume 21.46 Å³/atom. Energy +2.9 meV/atom.

S48, with 42 atoms in the cell that was calculated:
Cm; a 6.270, b 6.270, c 45.871, α 90.0, β 90.0, γ 90.0
Ba 2a 0.001 0.000 0.007
Ba 2a 0.000 0.000 0.144
Ba 2a 0.999 0.000 0.274
Ba 2a 0.500 0.000 0.946
Ba 2a 0.501 0.000 0.075
Ba 2a 0.499 0.000 0.212
Re 2a 0.500 0.000 0.644
Re 2a 0.000 0.000 0.781
Re 2a 0.000 0.000 0.507
Re 2a 0.499 0.000 0.307
Re 2a 0.000 0.000 0.913
Re 2a 0.000 0.000 0.368
Mo 4b 0.750 0.750 0.816
Mo 2a 0.500 0.000 0.851
Mo 4b 0.750 0.750 0.885
Mo 2a 0.500 0.000 0.713
Mo 4b 0.750 0.750 0.747
Mo 2a 0.500 0.000 0.782
Mo 4b 0.750 0.750 0.610
Mo 4b 0.750 0.750 0.678
Mo 2a 0.500 0.000 0.507
Mo 4b 0.750 0.750 0.541
Mo 2a 0.500 0.000 0.576
Mo 4b 0.750 0.750 0.404
Mo 2a 0.500 0.000 0.439
Mo 4b 0.750 0.750 0.473
Mo 4b 0.749 0.250 0.335
Mo 2a 0.500 0.000 0.371
Mo 2a 0.000 0.000 0.849
Mo 2a 0.000 0.000 0.713
Mo 2a 0.000 0.000 0.644
Mo 2a 0.000 0.000 0.576
Mo 2a 0.000 0.000 0.438
Ba has 12 or 16 neighbours at 3.47–4.44 Å (uncounted ones from 4.31); Re has 9 to 14 neighbours at 2.58–3.48 Å; Mo has 8 to 14 neighbours at 2.58–3.59 Å (uncounted ones from 3.13).
Volume 21.47 Å³/atom. Energy +3.0 meV/atom.

S49, with 42 atoms in the cell that was calculated:
Pm; a 4.434, b 4.434, c 45.826, α 90.0, β 90.0, γ 90.0
Ba 1b 0.502 0.500 0.007
Ba 1b 0.501 0.500 0.144
Ba 1b 0.499 0.500 0.273
Ba 1a 0.003 0.000 0.946
Ba 1a 0.001 0.000 0.075
Ba 1a 0.000 0.000 0.211
Re 1a 0.502 0.000 0.747
Re 1b 0.501 0.500 0.644
Re 1b 0.500 0.500 0.506
Re 1a 0.999 0.000 0.306
Re 1b 0.503 0.500 0.913
Re 1b 0.499 0.500 0.368
Mo 1a 0.503 0.000 0.815
Mo 1a 0.003 0.000 0.851
Mo 1a 0.503 0.000 0.885
Mo 1a 0.002 0.000 0.713
Mo 1a 0.002 0.000 0.782
Mo 1a 0.501 0.000 0.610
Mo 1a 0.001 0.000 0.644
Mo 1a 0.501 0.000 0.678
Mo 1a 0.000 0.000 0.507
Mo 1a 0.500 0.000 0.541
Mo 1a 0.001 0.000 0.575
Mo 1a 0.500 0.000 0.404
Mo 1a 0.000 0.000 0.438
Mo 1a 0.500 0.000 0.472
Mo 1b 0.999 0.500 0.335
Mo 1a 0.499 0.000 0.335
Mo 1a 0.999 0.000 0.370
Mo 1b 0.003 0.500 0.815
Mo 1b 0.503 0.500 0.849
Mo 1b 0.003 0.500 0.885
Mo 1b 0.501 0.500 0.712
Mo 1b 0.002 0.500 0.747
Mo 1b 0.502 0.500 0.781
Mo 1b 0.001 0.500 0.610
Mo 1b 0.001 0.500 0.678
Mo 1b 0.000 0.500 0.541
Mo 1b 0.501 0.500 0.575
Mo 1b 0.000 0.500 0.404
Mo 1b 0.500 0.500 0.437
Mo 1b 0.000 0.500 0.472
Ba has 12 to 16 neighbours at 3.47–4.44 Å (uncounted ones from 4.33); Re has 9 to 14 neighbours at 2.58–3.48 Å; Mo has 8 to 14 neighbours at 2.58–3.59 Å (uncounted ones from 3.14).
Volume 21.45 Å³/atom. Energy +3.1 meV/atom.

S50, with 42 atoms in the cell that was calculated:
P1; a 4.433, b 4.434, c 45.897, α 90.0, β 90.1, γ 90.0
Ba 0.495 0.000 0.008
Ba 0.491 0.999 0.145
Ba 0.489 0.997 0.275
Ba 0.999 0.499 0.946
Ba 0.992 0.500 0.076
Ba 0.990 0.498 0.213
Re 0.998 0.498 0.852
Re 0.495 0.997 0.644
Re 0.493 0.997 0.507
Re 0.989 0.496 0.307
Re 0.499 0.998 0.913
Re 0.491 0.496 0.405
Mo 0.498 0.498 0.816
Mo 0.499 0.498 0.885
Mo 0.996 0.498 0.713
Mo 0.497 0.498 0.747
Mo 0.997 0.498 0.782
Mo 0.494 0.497 0.610
Mo 0.995 0.497 0.644
Mo 0.496 0.498 0.678
Mo 0.993 0.497 0.507
Mo 0.493 0.497 0.541
Mo 0.994 0.497 0.576
Mo 0.990 0.496 0.371
Mo 0.992 0.496 0.439
Mo 0.492 0.496 0.473
Mo 0.990 0.996 0.335
Mo 0.490 0.496 0.335
Mo 0.490 0.996 0.369
Mo 0.998 0.998 0.816
Mo 0.498 0.998 0.849
Mo 0.999 0.998 0.885
Mo 0.496 0.998 0.713
Mo 0.997 0.998 0.747
Mo 0.497 0.998 0.781
Mo 0.994 0.997 0.610
Mo 0.996 0.997 0.678
Mo 0.993 0.997 0.541
Mo 0.494 0.997 0.575
Mo 0.991 0.996 0.404
Mo 0.492 0.996 0.438
Mo 0.992 0.996 0.473
Ba has 12 or 16 neighbours at 3.47–4.45 Å (uncounted ones from 4.32); Re has 9 to 14 neighbours at 2.57–3.48 Å; Mo has 8 to 14 neighbours at 2.57–3.59 Å (uncounted ones from 3.13).
Volume 21.48 Å³/atom. Energy +3.1 meV/atom.

S51, with 42 atoms in the cell that was calculated:
P4mm; a 4.434, b 4.434, c 45.813, α 90.0, β 90.0, γ 90.0
Ba 1b 0.500 0.500 0.992
Ba 1b 0.500 0.500 0.855
Ba 1b 0.500 0.500 0.726
Ba 1a 0.000 0.000 0.054
Ba 1a 0.000 0.000 0.924
Ba 1a 0.000 0.000 0.788
Re 1a 0.000 0.000 0.148
Re 1b 0.500 0.500 0.219
Re 1b 0.500 0.500 0.356
Re 1b 0.500 0.500 0.493
Re 1a 0.000 0.000 0.694
Re 1b 0.500 0.500 0.087
Mo 2c 0.500 0.000 0.184
Mo 2c 0.500 0.000 0.115
Mo 1a 0.000 0.000 0.287
Mo 2c 0.500 0.000 0.253
Mo 1a 0.000 0.000 0.218
Mo 2c 0.500 0.000 0.390
Mo 1a 0.000 0.000 0.355
Mo 2c 0.500 0.000 0.321
Mo 1a 0.000 0.000 0.493
Mo 2c 0.500 0.000 0.459
Mo 1a 0.000 0.000 0.424
Mo 2c 0.500 0.000 0.596
Mo 1a 0.000 0.000 0.561
Mo 2c 0.500 0.000 0.527
Mo 2c 0.000 0.500 0.665
Mo 1a 0.000 0.000 0.629
Mo 1b 0.500 0.500 0.151
Mo 1b 0.500 0.500 0.287
Mo 1b 0.500 0.500 0.424
Mo 1b 0.500 0.500 0.562
Mo 1b 0.500 0.500 0.632
Ba has 12 to 16 neighbours at 3.46–4.44 Å (uncounted ones from 4.33); Re has 9 to 14 neighbours at 2.58–3.48 Å; Mo has 8 to 14 neighbours at 2.58–3.59 Å (uncounted ones from 3.14).
Volume 21.44 Å³/atom. Energy +3.1 meV/atom.

S52, with 42 atoms in the cell that was calculated:
Pm; a 4.433, b 4.434, c 45.874, α 90.0, β 90.0, γ 90.0
Ba 1b 0.995 0.500 0.009
Ba 1b 0.994 0.500 0.146
Ba 1b 0.993 0.500 0.275
Ba 1a 0.495 0.000 0.947
Ba 1a 0.495 0.000 0.077
Ba 1a 0.493 0.000 0.213
Re 1a 0.494 0.000 0.852
Re 1b 0.494 0.500 0.679
Re 1b 0.994 0.500 0.507
Re 1a 0.493 0.000 0.307
Re 1b 0.994 0.500 0.914
Re 1a 0.993 0.000 0.405
Mo 1a 0.994 0.000 0.816
Mo 1a 0.994 0.000 0.885
Mo 1a 0.494 0.000 0.713
Mo 1a 0.994 0.000 0.748
Mo 1a 0.494 0.000 0.782
Mo 1a 0.994 0.000 0.610
Mo 1a 0.494 0.000 0.645
Mo 1a 0.994 0.000 0.679
Mo 1a 0.494 0.000 0.507
Mo 1a 0.994 0.000 0.542
Mo 1a 0.494 0.000 0.576
Mo 1b 0.993 0.500 0.369
Mo 1a 0.493 0.000 0.439
Mo 1a 0.994 0.000 0.473
Mo 1b 0.493 0.500 0.336
Mo 1a 0.993 0.000 0.335
Mo 1a 0.493 0.000 0.371
Mo 1b 0.494 0.500 0.816
Mo 1b 0.994 0.500 0.849
Mo 1b 0.494 0.500 0.885
Mo 1b 0.994 0.500 0.713
Mo 1b 0.494 0.500 0.748
Mo 1b 0.994 0.500 0.781
Mo 1b 0.494 0.500 0.610
Mo 1b 0.994 0.500 0.645
Mo 1b 0.494 0.500 0.542
Mo 1b 0.994 0.500 0.576
Mo 1b 0.493 0.500 0.405
Mo 1b 0.993 0.500 0.438
Mo 1b 0.494 0.500 0.473
Ba has 12 to 16 neighbours at 3.47–4.44 Å (uncounted ones from 4.33); Re has 9 to 14 neighbours at 2.57–3.48 Å; Mo has 8 to 14 neighbours at 2.57–3.59 Å (uncounted ones from 3.13).
Volume 21.47 Å³/atom. Energy +3.1 meV/atom.

S53, with 42 atoms in the cell that was calculated:
P1; a 4.433, b 4.434, c 45.861, α 90.0, β 90.0, γ 90.0
Ba 0.498 0.001 0.992
Ba 0.499 0.003 0.856
Ba 0.499 0.004 0.726
Ba 0.997 0.501 0.054
Ba 0.998 0.502 0.924
Ba 0.999 0.504 0.788
Re 0.997 0.501 0.149
Re 0.498 0.502 0.253
Re 0.498 0.502 0.390
Re 0.498 0.504 0.596
Re 0.999 0.504 0.694
Re 0.497 0.001 0.087
Mo 0.498 0.501 0.185
Mo 0.497 0.501 0.116
Mo 0.998 0.502 0.287
Mo 0.998 0.501 0.218
Mo 0.998 0.502 0.356
Mo 0.498 0.502 0.322
Mo 0.998 0.503 0.493
Mo 0.498 0.503 0.459
Mo 0.998 0.503 0.425
Mo 0.998 0.503 0.562
Mo 0.498 0.503 0.528
Mo 0.999 0.004 0.665
Mo 0.499 0.504 0.666
Mo 0.999 0.504 0.630
Mo 0.998 0.001 0.185
Mo 0.497 0.001 0.152
Mo 0.997 0.001 0.116
Mo 0.498 0.002 0.288
Mo 0.998 0.002 0.253
Mo 0.498 0.001 0.219
Mo 0.998 0.002 0.390
Mo 0.498 0.002 0.356
Mo 0.998 0.002 0.322
Mo 0.498 0.003 0.494
Mo 0.998 0.003 0.459
Mo 0.498 0.003 0.425
Mo 0.998 0.004 0.596
Mo 0.498 0.003 0.563
Mo 0.998 0.003 0.528
Mo 0.499 0.004 0.632
Ba has 12 or 16 neighbours at 3.47–4.45 Å (uncounted ones from 4.31); Re has 9 to 14 neighbours at 2.57–3.48 Å; Mo has 8 to 14 neighbours at 2.57–3.59 Å (uncounted ones from 3.13).
Volume 21.46 Å³/atom. Energy +3.1 meV/atom.

S54, with 42 atoms in the cell that was calculated:
Pm; a 4.434, b 4.434, c 45.826, α 90.0, β 90.0, γ 90.0
Ba 1a 0.003 0.000 0.009
Ba 1a 0.000 0.000 0.145
Ba 1a 0.999 0.000 0.274
Ba 1b 0.504 0.500 0.946
Ba 1b 0.501 0.500 0.076
Ba 1b 0.499 0.500 0.212
Re 1b 0.504 0.500 0.852
Re 1b 0.503 0.500 0.713
Re 1a 0.002 0.000 0.644
Re 1a 0.001 0.000 0.507
Re 1b 0.499 0.500 0.306
Re 1a 0.005 0.000 0.914
Mo 1a 0.504 0.000 0.816
Mo 1a 0.504 0.000 0.885
Mo 1a 0.503 0.000 0.747
Mo 1b 0.504 0.500 0.782
Mo 1a 0.502 0.000 0.610
Mo 1b 0.502 0.500 0.645
Mo 1a 0.503 0.000 0.679
Mo 1b 0.501 0.500 0.507
Mo 1a 0.501 0.000 0.542
Mo 1b 0.502 0.500 0.576
Mo 1a 0.500 0.000 0.404
Mo 1b 0.500 0.500 0.439
Mo 1a 0.501 0.000 0.473
Mo 1b 0.999 0.500 0.335
Mo 1a 0.499 0.000 0.335
Mo 1b 0.500 0.500 0.371
Mo 1b 0.004 0.500 0.816
Mo 1a 0.004 0.000 0.849
Mo 1b 0.004 0.500 0.885
Mo 1a 0.003 0.000 0.713
Mo 1b 0.003 0.500 0.747
Mo 1a 0.004 0.000 0.781
Mo 1b 0.002 0.500 0.610
Mo 1b 0.003 0.500 0.679
Mo 1b 0.001 0.500 0.542
Mo 1a 0.002 0.000 0.576
Mo 1b 0.000 0.500 0.404
Mo 1a 0.000 0.000 0.438
Mo 1b 0.001 0.500 0.473
Mo 1a 0.000 0.000 0.369
Ba has 12 to 16 neighbours at 3.47–4.44 Å (uncounted ones from 4.33); Re has 9 to 14 neighbours at 2.58–3.48 Å; Mo has 8 to 14 neighbours at 2.58–3.59 Å (uncounted ones from 3.13).
Volume 21.45 Å³/atom. Energy +3.2 meV/atom.

S55, with 42 atoms in the cell that was calculated:
Cm; a 6.270, b 6.270, c 45.855, α 90.0, β 90.0, γ 90.0
Ba 2a 0.999 0.000 0.007
Ba 2a 0.998 0.000 0.143
Ba 2a 0.998 0.000 0.273
Ba 2a 0.500 0.000 0.945
Ba 2a 0.499 0.000 0.075
Ba 2a 0.498 0.000 0.211
Re 2a 0.500 0.000 0.712
Re 2a 0.999 0.000 0.644
Re 2a 0.999 0.000 0.506
Re 2a 0.498 0.000 0.306
Re 2a 0.000 0.000 0.913
Re 2a 0.998 0.000 0.368
Mo 4b 0.750 0.250 0.815
Mo 2a 0.500 0.000 0.851
Mo 4b 0.250 0.750 0.884
Mo 4b 0.750 0.250 0.746
Mo 2a 0.500 0.000 0.781
Mo 4b 0.749 0.250 0.609
Mo 2a 0.499 0.000 0.644
Mo 4b 0.750 0.250 0.678
Mo 2a 0.499 0.000 0.507
Mo 4b 0.749 0.250 0.541
Mo 2a 0.499 0.000 0.575
Mo 4b 0.748 0.250 0.404
Mo 2a 0.498 0.000 0.438
Mo 4b 0.749 0.250 0.472
Mo 4b 0.748 0.750 0.335
Mo 2a 0.498 0.000 0.371
Mo 2a 0.000 0.000 0.848
Mo 2a 0.000 0.000 0.712
Mo 2a 0.000 0.000 0.780
Mo 2a 0.999 0.000 0.575
Mo 2a 0.998 0.000 0.437
Ba has 12 or 16 neighbours at 3.47–4.44 Å (uncounted ones from 4.31); Re has 9 to 14 neighbours at 2.58–3.48 Å; Mo has 8 to 14 neighbours at 2.58–3.59 Å (uncounted ones from 3.13).
Volume 21.46 Å³/atom. Energy +3.2 meV/atom.

S56, with 42 atoms in the cell that was calculated:
Pm; a 4.434, b 4.436, c 45.810, α 90.0, β 90.0, γ 90.0
Ba 1b 0.496 0.500 0.992
Ba 1b 0.495 0.500 0.855
Ba 1b 0.498 0.500 0.726
Ba 1a 0.997 0.000 0.054
Ba 1a 0.995 0.000 0.924
Ba 1a 0.997 0.000 0.788
Re 1a 0.998 0.000 0.149
Re 1a 0.998 0.000 0.218
Re 1a 0.498 0.000 0.666
Re 1b 0.498 0.500 0.494
Re 1a 0.998 0.000 0.694
Re 1b 0.498 0.500 0.087
Mo 1a 0.498 0.000 0.185
Mo 1a 0.498 0.000 0.116
Mo 1a 0.998 0.000 0.287
Mo 1a 0.498 0.000 0.253
Mo 1a 0.498 0.000 0.391
Mo 1a 0.998 0.000 0.356
Mo 1a 0.498 0.000 0.322
Mo 1a 0.998 0.000 0.494
Mo 1a 0.498 0.000 0.460
Mo 1a 0.998 0.000 0.425
Mo 1a 0.498 0.000 0.597
Mo 1a 0.998 0.000 0.562
Mo 1a 0.498 0.000 0.528
Mo 1b 0.998 0.500 0.666
Mo 1a 0.998 0.000 0.630
Mo 1b 0.998 0.500 0.185
Mo 1b 0.498 0.500 0.151
Mo 1b 0.998 0.500 0.116
Mo 1b 0.498 0.500 0.288
Mo 1b 0.998 0.500 0.253
Mo 1b 0.498 0.500 0.219
Mo 1b 0.998 0.500 0.391
Mo 1b 0.498 0.500 0.356
Mo 1b 0.998 0.500 0.322
Mo 1b 0.998 0.500 0.460
Mo 1b 0.498 0.500 0.425
Mo 1b 0.998 0.500 0.597
Mo 1b 0.498 0.500 0.563
Mo 1b 0.998 0.500 0.528
Mo 1b 0.498 0.500 0.633
Ba has 12 to 16 neighbours at 3.47–4.44 Å (uncounted ones from 4.28); Re has 8 to 14 neighbours at 2.56–3.55 Å (uncounted ones from 3.14); Mo has 8 to 14 neighbours at 2.56–3.59 Å (uncounted ones from 3.14).
Volume 21.45 Å³/atom. Energy +3.2 meV/atom.

S57, with 42 atoms in the cell that was calculated:
Imm2; a 4.433, b 4.434, c 91.760, α 90.0, β 90.0, γ 90.0
Ba 2b 0.500 0.000 0.141
Ba 2b 0.000 0.500 0.107
Ba 2b 0.500 0.000 0.008
Ba 2b 0.000 0.500 0.172
Ba 2b 0.500 0.000 0.073
Ba 2b 0.000 0.500 0.039
Re 2b 0.000 0.500 0.220
Re 2b 0.500 0.000 0.492
Re 2b 0.500 0.000 0.255
Re 2b 0.500 0.000 0.323
Re 2a 0.000 0.000 0.443
Re 2b 0.500 0.000 0.189
Mo 2a 0.500 0.500 0.238
Mo 2a 0.500 0.500 0.203
Mo 2b 0.000 0.500 0.289
Mo 2a 0.500 0.500 0.272
Mo 2b 0.000 0.500 0.254
Mo 2a 0.500 0.500 0.340
Mo 2b 0.000 0.500 0.323
Mo 2a 0.500 0.500 0.306
Mo 2b 0.000 0.500 0.392
Mo 2a 0.500 0.500 0.375
Mo 2b 0.000 0.500 0.358
Mo 2a 0.500 0.500 0.443
Mo 2b 0.000 0.500 0.427
Mo 2a 0.500 0.500 0.409
Mo 2a 0.500 0.500 0.478
Mo 2a 0.000 0.000 0.478
Mo 2a 0.000 0.000 0.238
Mo 2b 0.500 0.000 0.221
Mo 2a 0.000 0.000 0.203
Mo 2b 0.500 0.000 0.289
Mo 2a 0.000 0.000 0.272
Mo 2a 0.000 0.000 0.340
Mo 2a 0.000 0.000 0.306
Mo 2b 0.500 0.000 0.392
Mo 2a 0.000 0.000 0.375
Mo 2b 0.500 0.000 0.358
Mo 2b 0.000 0.500 0.461
Mo 2b 0.500 0.000 0.426
Mo 2a 0.000 0.000 0.409
Mo 2b 0.500 0.000 0.460
Ba has 12 to 16 neighbours at 3.47–4.45 Å (uncounted ones from 4.33); Re has 9 to 14 neighbours at 2.57–3.48 Å; Mo has 8 to 14 neighbours at 2.57–3.59 Å (uncounted ones from 3.13).
Volume 21.47 Å³/atom. Energy +3.2 meV/atom.

S58, with 42 atoms in the cell that was calculated:
P4mm; a 4.434, b 4.434, c 45.848, α 90.0, β 90.0, γ 90.0
Ba 1a 0.000 0.000 0.006
Ba 1a 0.000 0.000 0.143
Ba 1a 0.000 0.000 0.272
Ba 1b 0.500 0.500 0.945
Ba 1b 0.500 0.500 0.074
Ba 1b 0.500 0.500 0.210
Re 1a 0.000 0.000 0.848
Re 1a 0.000 0.000 0.643
Re 1a 0.000 0.000 0.505
Re 1b 0.500 0.500 0.305
Re 1a 0.000 0.000 0.912
Re 1a 0.000 0.000 0.367
Mo 2c 0.500 0.000 0.815
Mo 2c 0.500 0.000 0.884
Mo 1b 0.500 0.500 0.712
Mo 2c 0.500 0.000 0.746
Mo 1a 0.000 0.000 0.780
Mo 2c 0.500 0.000 0.609
Mo 1b 0.500 0.500 0.643
Mo 2c 0.500 0.000 0.677
Mo 1b 0.500 0.500 0.506
Mo 2c 0.500 0.000 0.540
Mo 1b 0.500 0.500 0.574
Mo 2c 0.500 0.000 0.403
Mo 1b 0.500 0.500 0.437
Mo 2c 0.500 0.000 0.471
Mo 2c 0.000 0.500 0.334
Mo 1b 0.500 0.500 0.370
Mo 1b 0.500 0.500 0.850
Mo 1a 0.000 0.000 0.711
Mo 1b 0.500 0.500 0.781
Mo 1a 0.000 0.000 0.574
Mo 1a 0.000 0.000 0.436
Ba has 12 or 16 neighbours at 3.48–4.44 Å (uncounted ones from 4.32); Re has 9 to 14 neighbours at 2.57–3.48 Å; Mo has 8 to 14 neighbours at 2.57–3.59 Å (uncounted ones from 3.14).
Volume 21.46 Å³/atom. Energy +3.2 meV/atom.

S59, with 42 atoms in the cell that was calculated:
Pm; a 4.427, b 4.429, c 46.208, α 90.0, β 90.0, γ 90.0
Ba 1a 0.500 0.000 0.007
Ba 1a 0.499 0.000 0.143
Ba 1a 0.498 0.000 0.277
Ba 1b 0.000 0.500 0.945
Ba 1b 0.999 0.500 0.075
Ba 1b 0.998 0.500 0.211
Re 1b 0.000 0.500 0.851
Re 1a 0.499 0.000 0.577
Re 1b 0.498 0.500 0.339
Re 1a 0.498 0.000 0.371
Re 1a 0.500 0.000 0.713
Re 1a 0.500 0.000 0.913
Mo 1b 0.500 0.500 0.816
Mo 1a 0.000 0.000 0.884
Mo 1b 0.000 0.500 0.714
Mo 1b 0.500 0.500 0.748
Mo 1a 0.500 0.000 0.781
Mo 1b 0.499 0.500 0.611
Mo 1b 0.000 0.500 0.646
Mo 1b 0.500 0.500 0.680
Mo 1a 0.499 0.000 0.509
Mo 1b 0.499 0.500 0.543
Mo 1b 0.499 0.500 0.407
Mo 1a 0.499 0.000 0.440
Mo 1b 0.499 0.500 0.475
Mo 1a 0.998 0.000 0.339
Mo 1a 0.000 0.000 0.816
Mo 1a 0.500 0.000 0.849
Mo 1b 0.500 0.500 0.884
Mo 1a 0.000 0.000 0.748
Mo 1b 0.000 0.500 0.782
Mo 1a 0.999 0.000 0.611
Mo 1a 0.500 0.000 0.645
Mo 1a 0.000 0.000 0.680
Mo 1b 0.999 0.500 0.509
Mo 1a 0.999 0.000 0.543
Mo 1b 0.999 0.500 0.577
Mo 1a 0.999 0.000 0.407
Mo 1b 0.999 0.500 0.441
Mo 1a 0.999 0.000 0.475
Mo 1b 0.998 0.500 0.309
Mo 1b 0.999 0.500 0.374
Ba has 12 or 16 neighbours at 3.47–4.45 Å (uncounted ones from 4.34); Re has 8 to 14 neighbours at 2.57–3.62 Å (uncounted ones from 3.13); Mo has 8 to 14 neighbours at 2.57–3.62 Å (uncounted ones from 3.13).
Volume 21.57 Å³/atom. Energy +3.2 meV/atom.

S60, with 42 atoms in the cell that was calculated:
P1; a 4.428, b 4.428, c 46.176, α 90.0, β 90.0, γ 90.0
Ba 0.996 0.995 0.007
Ba 0.995 0.993 0.142
Ba 0.993 0.993 0.275
Ba 0.498 0.497 0.945
Ba 0.495 0.494 0.074
Ba 0.494 0.494 0.210
Re 0.498 0.497 0.851
Re 0.496 0.996 0.610
Re 0.998 0.997 0.781
Re 0.995 0.995 0.508
Re 0.998 0.997 0.912
Re 0.993 0.994 0.370
Mo 0.498 0.997 0.815
Mo 0.498 0.997 0.883
Mo 0.497 0.497 0.713
Mo 0.497 0.997 0.747
Mo 0.498 0.497 0.782
Mo 0.496 0.496 0.645
Mo 0.497 0.996 0.679
Mo 0.495 0.495 0.508
Mo 0.495 0.995 0.542
Mo 0.495 0.495 0.576
Mo 0.494 0.994 0.406
Mo 0.494 0.494 0.440
Mo 0.494 0.995 0.474
Mo 0.993 0.494 0.338
Mo 0.493 0.994 0.338
Mo 0.493 0.494 0.373
Mo 0.998 0.497 0.815
Mo 0.998 0.997 0.848
Mo 0.998 0.497 0.883
Mo 0.997 0.996 0.713
Mo 0.997 0.497 0.747
Mo 0.996 0.496 0.610
Mo 0.996 0.996 0.644
Mo 0.997 0.496 0.679
Mo 0.995 0.495 0.542
Mo 0.995 0.995 0.576
Mo 0.994 0.494 0.406
Mo 0.994 0.994 0.439
Mo 0.994 0.495 0.474
Mo 0.493 0.494 0.308
Ba has 12 or 16 neighbours at 3.47–4.44 Å (uncounted ones from 4.35); Re has 9 to 14 neighbours at 2.57–3.48 Å; Mo has 8 to 14 neighbours at 2.57–3.64 Å (uncounted ones from 3.13).
Volume 21.56 Å³/atom. Energy +3.3 meV/atom.

S654, with 63 atoms in the cell that was calculated:
P1; a 4.432, b 7.027, c 45.128, α 89.8, β 87.2, γ 71.6
Ba 0.458 0.028 0.048
Ba 0.388 0.318 0.900
Ba 0.594 0.065 0.746
Ba 0.803 0.402 0.983
Ba 0.683 0.774 0.855
Ba 0.973 0.233 0.817
Ba 0.171 0.595 0.053
Ba 0.092 0.862 0.945
Ba 0.303 0.636 0.757
Re 0.733 0.319 0.208
Re 0.621 0.337 0.417
Re 0.102 0.650 0.137
Re 0.287 0.308 0.109
Re 0.992 0.664 0.348
Re 0.103 0.339 0.453
Re 0.880 0.682 0.556
Re 0.439 0.976 0.137
Re 0.288 0.003 0.417
Mo 0.917 0.983 0.174
Mo 0.770 0.313 0.139
Mo 0.950 0.985 0.106
Mo 0.695 0.325 0.278
Mo 0.880 0.989 0.244
Mo 0.806 0.001 0.383
Mo 0.658 0.331 0.348
Mo 0.843 0.994 0.313
Mo 0.584 0.343 0.487
Mo 0.769 0.007 0.452
Mo 0.695 0.018 0.592
Mo 0.547 0.349 0.556
Mo 0.732 0.013 0.522
Mo 0.468 0.373 0.693
Mo 0.657 0.023 0.663
Mo 0.510 0.355 0.626
Mo 0.251 0.316 0.174
Mo 0.029 0.658 0.278
Mo 0.214 0.322 0.244
Mo 0.066 0.652 0.208
Mo 0.139 0.334 0.383
Mo 0.176 0.328 0.313
Mo 0.917 0.676 0.487
Mo 0.955 0.670 0.417
Mo 0.028 0.352 0.592
Mo 0.065 0.346 0.522
Mo 0.815 0.676 0.695
Mo 0.991 0.357 0.661
Mo 0.843 0.689 0.626
Mo 0.584 0.649 0.174
Mo 0.623 0.638 0.106
Mo 0.362 0.991 0.278
Mo 0.547 0.655 0.244
Mo 0.399 0.986 0.208
Mo 0.473 0.667 0.383
Mo 0.325 0.997 0.348
Mo 0.510 0.661 0.313
Mo 0.251 0.009 0.487
Mo 0.436 0.672 0.452
Mo 0.361 0.685 0.592
Mo 0.214 0.015 0.556
Mo 0.399 0.679 0.522
Mo 0.138 0.031 0.694
Mo 0.323 0.693 0.662
Mo 0.177 0.021 0.626
Ba has 6 to 12 neighbours at 3.15–4.67 Å (uncounted ones from 3.78); Re has 8 to 14 neighbours at 2.57–3.32 Å (uncounted ones from 3.10); Mo has 7 to 14 neighbours at 2.57–3.75 Å (uncounted ones from 3.12).
Volume 21.14 Å³/atom. Energy +53.6 meV/atom.

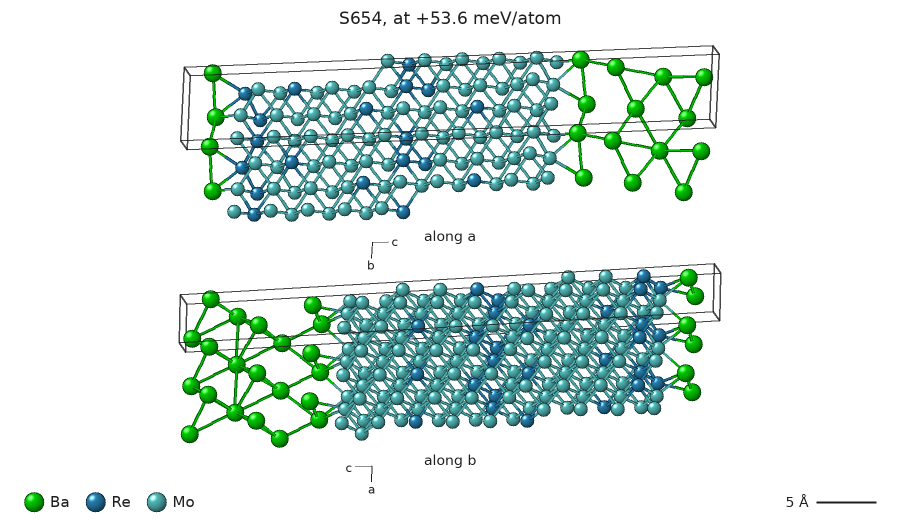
S654, at +53.6 meV/atom, seen along a (above) and along b (below), with its conventional cell outlined.

S663, with 42 atoms in the cell that was calculated:
Cm; a 96.620, b 4.424, c 4.427, α 90.0, β 92.6, γ 90.0
Ba 2a 0.970 0.500 0.773
Ba 2a 0.904 0.500 0.704
Ba 2a 0.864 0.500 0.165
Ba 2a 0.503 0.500 0.307
Ba 2a 0.937 0.000 0.238
Ba 2a 0.536 0.000 0.840
Re 2a 0.627 0.500 0.929
Re 2a 0.790 0.500 0.092
Re 2a 0.823 0.500 0.125
Re 2a 0.577 0.000 0.880
Re 2a 0.675 0.000 0.978
Re 2a 0.708 0.000 0.010
Mo 2a 0.594 0.500 0.897
Mo 2a 0.578 0.500 0.380
Mo 2a 0.563 0.500 0.866
Mo 2a 0.643 0.500 0.445
Mo 2a 0.610 0.500 0.413
Mo 2a 0.692 0.500 0.994
Mo 2a 0.676 0.500 0.478
Mo 2a 0.660 0.500 0.962
Mo 2a 0.741 0.500 0.543
Mo 2a 0.725 0.500 0.027
Mo 2a 0.708 0.500 0.510
Mo 2a 0.773 0.500 0.575
Mo 2a 0.757 0.500 0.059
Mo 2a 0.838 0.500 0.639
Mo 2a 0.806 0.500 0.608
Mo 2a 0.594 0.000 0.397
Mo 2a 0.563 0.000 0.366
Mo 2a 0.643 0.000 0.945
Mo 2a 0.627 0.000 0.429
Mo 2a 0.610 0.000 0.913
Mo 2a 0.692 0.000 0.494
Mo 2a 0.660 0.000 0.462
Mo 2a 0.741 0.000 0.043
Mo 2a 0.725 0.000 0.527
Mo 2a 0.790 0.000 0.592
Mo 2a 0.773 0.000 0.075
Mo 2a 0.757 0.000 0.559
Mo 2a 0.837 0.000 0.140
Mo 2a 0.823 0.000 0.625
Mo 2a 0.806 0.000 0.108
Ba has 10 to 13 neighbours at 3.37–4.49 Å; Re has 8 to 14 neighbours at 2.61–3.19 Å (uncounted ones from 3.13); Mo has 9 to 14 neighbours at 2.61–3.40 Å (uncounted ones from 3.13).
Volume 22.50 Å³/atom. Energy +54.7 meV/atom.

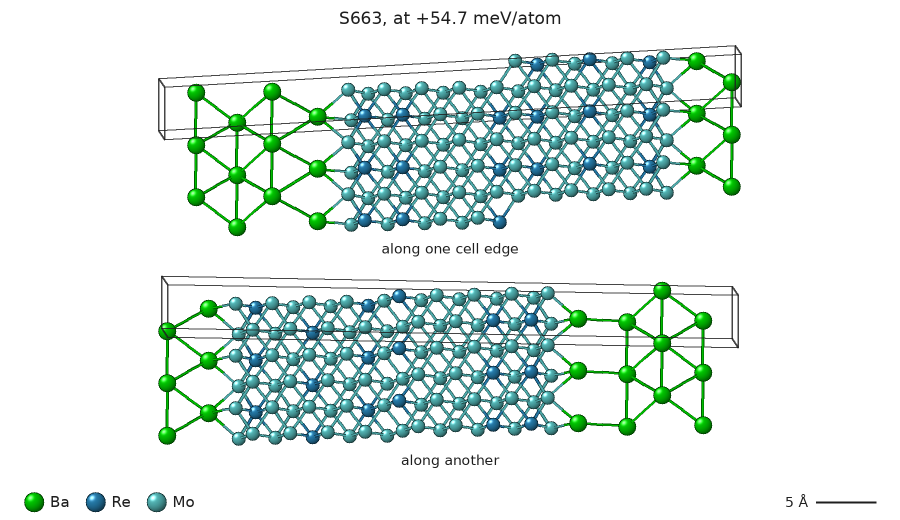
S663, at +54.7 meV/atom, seen along one cell edge (above) and along another (below), with its smallest cell outlined.

S670, with 63 atoms in the cell that was calculated:
Cm; a 13.337, b 4.429, c 45.295, α 90.0, β 94.2, γ 90.0
Ba 2a 0.980 0.000 0.054
Ba 2a 0.571 0.500 0.901
Ba 2a 0.769 0.500 0.754
Ba 2a 0.553 0.000 0.985
Ba 2a 0.829 0.500 0.857
Ba 2a 0.586 0.000 0.817
Ba 2a 0.764 0.500 0.047
Ba 2a 0.812 0.000 0.947
Ba 2a 0.982 0.000 0.746
Re 2a 0.980 0.000 0.138
Re 2a 0.516 0.500 0.278
Re 2a 0.533 0.500 0.348
Re 2a 0.815 0.500 0.138
Re 2a 0.593 0.000 0.592
Re 2a 0.648 0.000 0.139
Re 2a 0.699 0.000 0.348
Re 2a 0.717 0.000 0.417
Re 2a 0.910 0.000 0.522
Mo 2a 0.657 0.500 0.175
Mo 2a 0.642 0.500 0.108
Mo 2a 0.674 0.500 0.244
Mo 2a 0.998 0.000 0.209
Mo 2a 0.708 0.500 0.383
Mo 2a 0.691 0.500 0.314
Mo 2a 0.568 0.500 0.487
Mo 2a 0.726 0.500 0.452
Mo 2a 0.551 0.500 0.417
Mo 2a 0.760 0.500 0.592
Mo 2a 0.585 0.500 0.556
Mo 2a 0.743 0.500 0.522
Mo 2a 0.622 0.500 0.693
Mo 2a 0.778 0.500 0.662
Mo 2a 0.602 0.500 0.626
Mo 2a 0.990 0.500 0.175
Mo 2a 0.974 0.500 0.107
Mo 2a 0.849 0.500 0.278
Mo 2a 0.507 0.000 0.244
Mo 2a 0.832 0.500 0.209
Mo 2a 0.542 0.000 0.383
Mo 2a 0.866 0.500 0.348
Mo 2a 0.524 0.000 0.314
Mo 2a 0.901 0.500 0.487
Mo 2a 0.559 0.000 0.452
Mo 2a 0.883 0.500 0.418
Mo 2a 0.918 0.500 0.556
Mo 2a 0.576 0.000 0.522
Mo 2a 0.954 0.500 0.694
Mo 2a 0.610 0.000 0.661
Mo 2a 0.935 0.500 0.626
Mo 2a 0.824 0.000 0.175
Mo 2a 0.804 0.000 0.107
Mo 2a 0.682 0.000 0.279
Mo 2a 0.841 0.000 0.244
Mo 2a 0.665 0.000 0.209
Mo 2a 0.875 0.000 0.383
Mo 2a 0.858 0.000 0.314
Mo 2a 0.734 0.000 0.487
Mo 2a 0.892 0.000 0.453
Mo 2a 0.927 0.000 0.592
Mo 2a 0.751 0.000 0.556
Mo 2a 0.778 0.000 0.695
Mo 2a 0.944 0.000 0.662
Mo 2a 0.769 0.000 0.626
Ba has 6 to 12 neighbours at 3.15–4.67 Å (uncounted ones from 3.77, among them Re); Re has 8 to 14 neighbours at 2.59–3.15 Å (uncounted ones from 3.12); Mo has 8 to 14 neighbours at 2.58–3.77 Å (uncounted ones from 3.13).
Volume 21.18 Å³/atom. Energy +55.1 meV/atom.

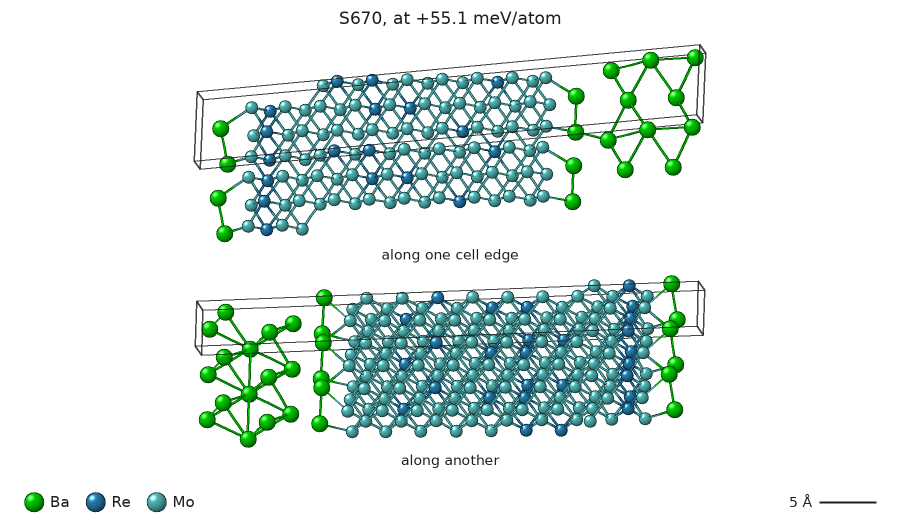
S670, at +55.1 meV/atom, seen along one cell edge (above) and along another (below), with its smallest cell outlined.

S728, with 63 atoms in the cell that was calculated:
P1; a 4.430, b 7.026, c 45.128, α 89.8, β 90.0, γ 71.6
Ba 0.056 0.438 0.949
Ba 0.963 0.627 0.098
Ba 0.203 0.148 0.245
Ba 0.424 0.702 0.015
Ba 0.233 0.087 0.143
Ba 0.500 0.552 0.183
Ba 0.768 0.016 0.950
Ba 0.692 0.167 0.052
Ba 0.918 0.718 0.253
Re 0.409 0.735 0.861
Re 0.074 0.406 0.652
Re 0.071 0.413 0.374
Re 0.741 0.071 0.862
Re 0.407 0.740 0.652
Re 0.407 0.742 0.583
Re 0.076 0.399 0.862
Re 0.741 0.072 0.652
Re 0.740 0.074 0.583
Mo 0.575 0.402 0.825
Mo 0.574 0.404 0.894
Mo 0.408 0.738 0.722
Mo 0.574 0.404 0.756
Mo 0.408 0.736 0.792
Mo 0.240 0.074 0.617
Mo 0.241 0.072 0.686
Mo 0.073 0.410 0.513
Mo 0.240 0.075 0.548
Mo 0.073 0.408 0.583
Mo 0.238 0.079 0.408
Mo 0.072 0.411 0.443
Mo 0.239 0.077 0.478
Mo 0.075 0.407 0.307
Mo 0.238 0.079 0.337
Mo 0.908 0.736 0.825
Mo 0.909 0.734 0.892
Mo 0.741 0.071 0.722
Mo 0.908 0.737 0.756
Mo 0.741 0.070 0.792
Mo 0.574 0.407 0.617
Mo 0.574 0.405 0.686
Mo 0.406 0.743 0.513
Mo 0.573 0.409 0.548
Mo 0.572 0.412 0.408
Mo 0.406 0.744 0.443
Mo 0.573 0.410 0.478
Mo 0.406 0.744 0.306
Mo 0.571 0.415 0.339
Mo 0.405 0.746 0.374
Mo 0.241 0.069 0.825
Mo 0.244 0.063 0.893
Mo 0.074 0.405 0.722
Mo 0.241 0.070 0.756
Mo 0.075 0.403 0.792
Mo 0.907 0.740 0.617
Mo 0.907 0.738 0.686
Mo 0.740 0.076 0.513
Mo 0.906 0.742 0.548
Mo 0.905 0.745 0.408
Mo 0.739 0.078 0.443
Mo 0.906 0.744 0.478
Mo 0.729 0.099 0.305
Mo 0.904 0.748 0.337
Mo 0.738 0.080 0.373
Ba has 6 to 12 neighbours at 3.18–4.67 Å (uncounted ones from 3.79, among them Re); Re has 8 to 14 neighbours at 2.61–3.14 Å (uncounted ones from 3.12); Mo has 8 to 14 neighbours at 2.58–3.62 Å (uncounted ones from 3.13).
Volume 21.16 Å³/atom. Energy +60.5 meV/atom.

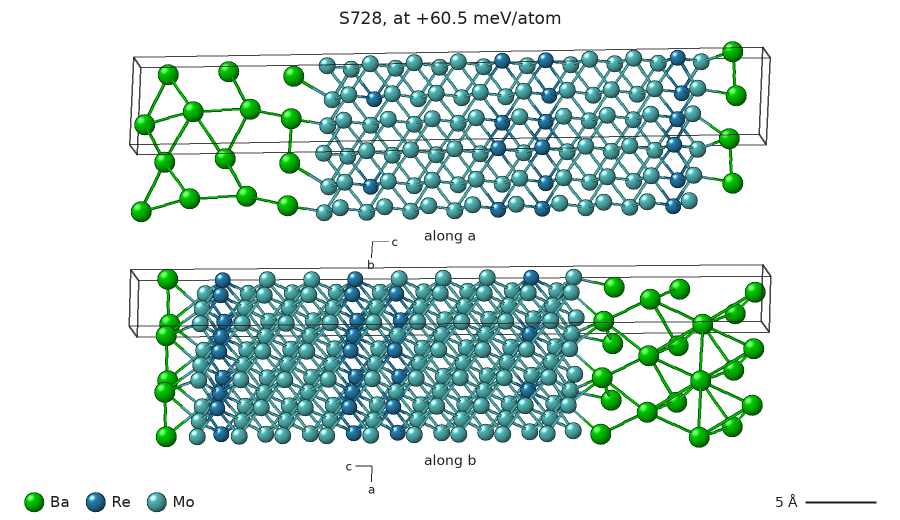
S728, at +60.5 meV/atom, seen along a (above) and along b (below), with its conventional cell outlined.

The lowest state's formation energy from the elements is 0.109 eV per atom. It lies at +108.9 meV/atom against the lowest mixture of the competing phases that were tried. At 0 K in this potential, BaReMo5 is unstable against decomposition into Ba, Mo and Re. In this potential, at 100, 200, 300, 450, 600 and 750 K BaReMo5 is unstable, and would split into Ba, Mo and Re; at 900 K it is unstable, and would split into Ba, Mo and Re24Mo5.
